# The vibrations of Lu3B8Sb5O24

The nominal charges in Lu3B8Sb5O24 are Lu +3, B +3, Sb +3 and O -2. These are the harmonic vibrations of its low states, in a learned interatomic potential.

## S1, at 0.0 meV/atom

Harmonic phonons, in a supercell of 120 atoms: the mean frequency is 15.47 THz and the highest 35.77 THz.
This small supercell only interpolates most wave vectors, so imaginary modes in it are weak evidence of instability. They came out at q = (0, 0.5, 0), 0.92i THz (its cell is too large to follow); q = (0, 0.5, 0.5), 0.82i THz (its cell is too large to follow); q = (0.5, 0, 0), 0.69i THz (its cell is too large to follow).
On the mesh, 0.2% of the modes came out below 0.3i THz. Imaginary modes count as real in what follows.
The zero-point energy is 96.0 meV/atom. The vibrational free energy is 72.5 meV/atom at 300 K and -103.1 at 900 K, with entropies of 1.92 and 4.56 k per atom.

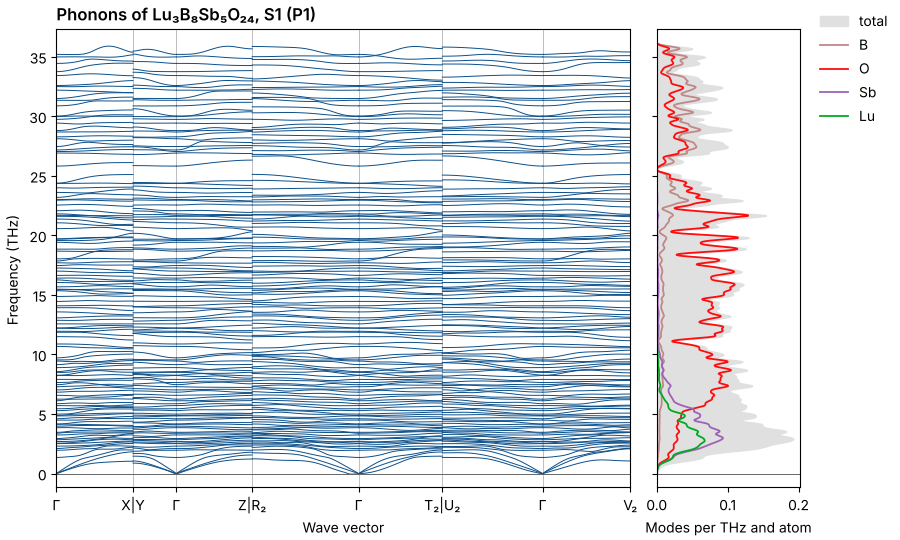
The phonon dispersion of S1, the lowest state, and its density of states by element, from finite displacements in a supercell of 1280 atoms in the learned potential, with no splitting of longitudinal and transverse optical modes at Γ. No branch is imaginary by more than 0.1i THz. The search's smaller supercell had given 0.92i THz at q = (0, 0.5, 0), which this one doesn't bear out. The top tenth of the frequency range, which ends near 35.9 THz, is 64% B and 36% O by kinetic energy, and the lowest 15% of the modes are 46% Sb, 34% Lu and 18% O.

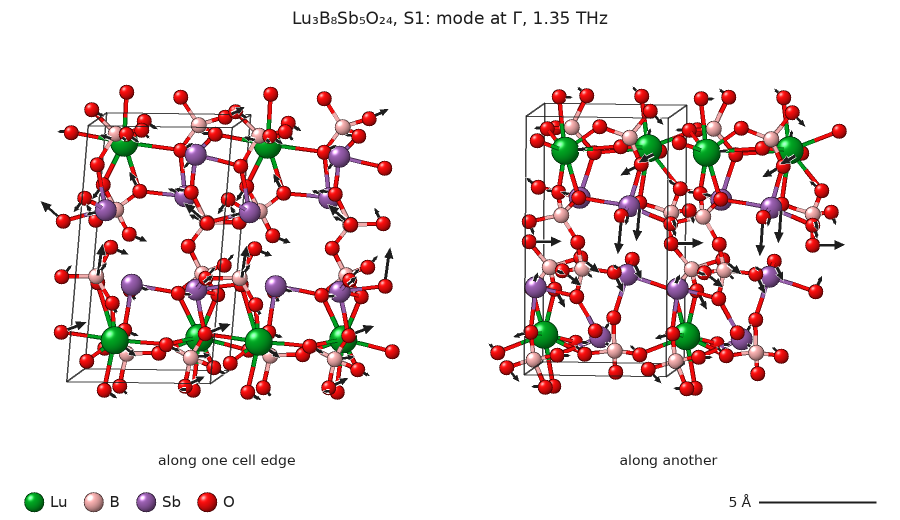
The lowest optical mode at Γ, in S1: 1.35 THz (45 cm⁻¹). By kinetic energy it is 35% O, 34% Lu and 28% Sb. The arrows give the atoms' displacements, much enlarged and seen along two edges of the cell. Those under 15% of the largest are left out.

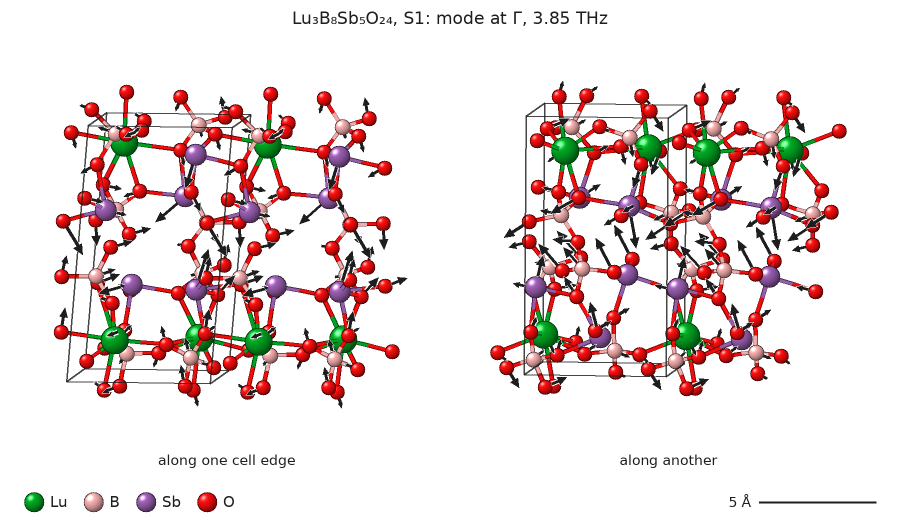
The mode at Γ in which Sb carries most of the motion, in S1: 3.85 THz (128 cm⁻¹). By kinetic energy it is 69% Sb and 19% O. The arrows give the atoms' displacements, much enlarged and seen along two edges of the cell. Those under 15% of the largest are left out.

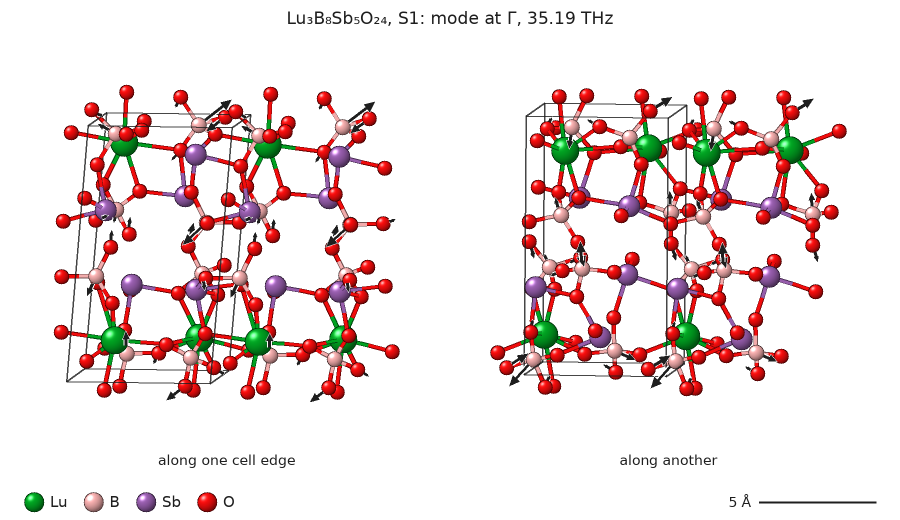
The highest mode at Γ, in S1: 35.19 THz (1174 cm⁻¹). By kinetic energy it is 60% B and 39% O. The arrows give the atoms' displacements, much enlarged and seen along two edges of the cell. Those under 15% of the largest are left out.

## S4, at +4.5 meV/atom

Harmonic phonons, in a supercell of 120 atoms: the mean frequency is 15.47 THz and the highest 35.86 THz.
This small supercell only interpolates most wave vectors, so imaginary modes in it are weak evidence of instability. They came out at q = (0, 0.5, 0), 1.14i THz (its cell is too large to follow); q = (0, 0.5, 0.5), 0.54i THz (its cell is too large to follow).
On the mesh, 0.2% of the modes came out below 0.3i THz. Imaginary modes count as real in what follows.
The zero-point energy is 96.0 meV/atom. The vibrational free energy is 73.2 meV/atom at 300 K and -100.8 at 900 K, with entropies of 1.89 and 4.53 k per atom.

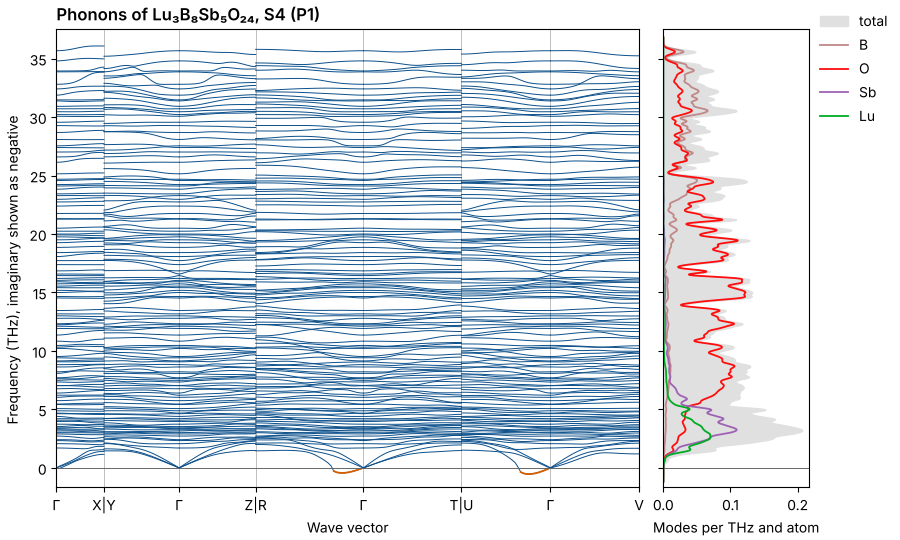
The phonon dispersion of S4, at +4.5 meV/atom, and its density of states by element, from finite displacements in a supercell of 1280 atoms in the learned potential, with no splitting of longitudinal and transverse optical modes at Γ. A branch dips to 0.53i THz, but only where it is interpolated: at the wave vectors that the supercell holds, none is imaginary. The search's smaller supercell had given 1.14i THz at q = (0, 0.5, 0), which this one doesn't bear out. The top tenth of the frequency range, which ends near 36.1 THz, is 63% B and 37% O by kinetic energy, and the lowest 15% of the modes are 45% Sb, 36% Lu and 16% O.

## S8, at +7.3 meV/atom

Harmonic phonons, in a supercell of 120 atoms: the mean frequency is 15.38 THz and the highest 42.04 THz.
This small supercell only interpolates most wave vectors, so imaginary modes in it are weak evidence of instability. They came out at q = (0, 0.5, 0), 1.39i THz (its cell is too large to follow); q = (0, 0.5, 0.5), 1.29i THz (its cell is too large to follow).
On the mesh, 0.2% of the modes came out below 0.3i THz. Imaginary modes count as real in what follows.
The zero-point energy is 95.4 meV/atom. The vibrational free energy is 72.8 meV/atom at 300 K and -102.0 at 900 K, with entropies of 1.90 and 4.55 k per atom.

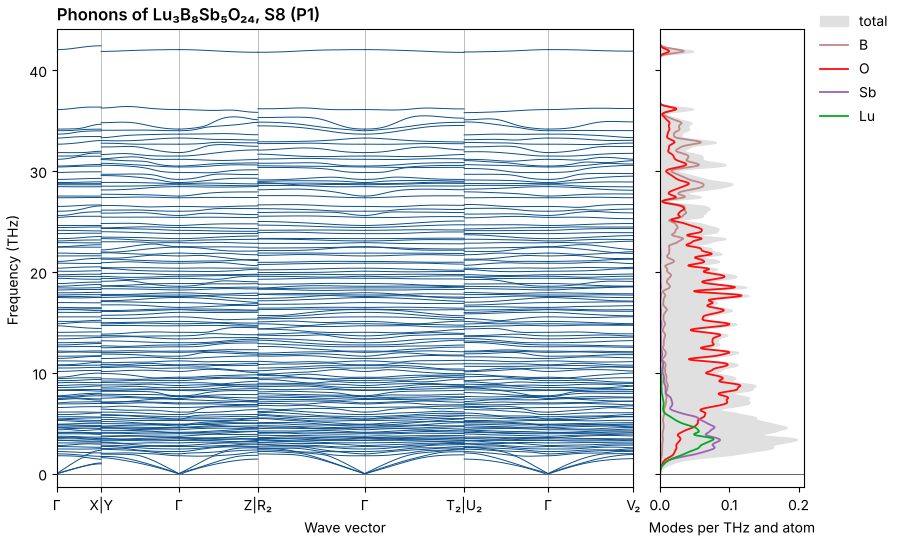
The phonon dispersion of S8, at +7.3 meV/atom, and its density of states by element, from finite displacements in a supercell of 1280 atoms in the learned potential, with no splitting of longitudinal and transverse optical modes at Γ. No branch is imaginary by more than 0.1i THz. The search's smaller supercell had given 1.39i THz at q = (0, 0.5, 0), which this one doesn't bear out. The top tenth of the frequency range, which ends near 42.4 THz, is 72% B and 28% O by kinetic energy, and the lowest 15% of the modes are 45% Sb, 36% Lu and 17% O.
